# Thermal conductivity of the lattice: La2CeZn3Pb3Br21, polymorph F1

The nominal charges in La2CeZn3Pb3Br21 are La +3, Ce +3, Zn +2, Pb +2 and Br -1.

The phonons here are calculated in the learned interatomic potential that was used for the structure search.

Phonons carry heat in two ways. Each mode travels as a particle until it is scattered, which gives κ = Σ c·v·v·τ/V from its heat capacity c, group velocity v and lifetime τ. Where branches lie closer together than their widths, heat also passes between them like a wave. That second part, the coherence, comes from the terms of the Green–Kubo formula that join two different branches at one wave vector, each weighted by a Lorentzian of their difference in frequency with the sum of their widths. It is negligible in simple crystals, but its share grows with temperature, and it can dominate in large or soft cells. Both need the modes' widths, and so the cubic part of the energy.

Polymorph F1's values are those of ordering F1-1 (P1, 60 atoms) alone. It stands for 99% of the weight at 300 K, which is its own and that of any other orderings that weren't calculated and are assigned to it. It is periodic, so disorder among the sites isn't included.

## Polymorph F1

The structure (60 atoms in the primitive cell) is at rest in the potential, and its harmonic constants come from a supercell of 1380 atoms.

### How anharmonic it is

Six supercells were drawn at each temperature from the harmonic phonons' own distribution of displacements, with zero-point motion and without modes under 0.3 THz. The measure is the rms of the force that the harmonic constants miss, over the rms of the whole force. The test's supercell is smaller than the phonons', and has harmonic constants of its own. Perturbation theory is taken here to be rough where that passes 0.4.

| T (K) | All atoms | Zn | Br | La | Ce | Pb |
| --- | --- | --- | --- | --- | --- | --- |
| 100 | 0.194 | 0.232 | 0.186 | 0.171 | 0.169 | 0.219 |
| 300 | 0.345 | 0.400 | 0.329 | 0.291 | 0.372 | 0.385 |
| 600 | 0.442 | 0.444 | 0.439 | 0.422 | 0.397 | 0.499 |

### Third-order force constants

Each atom of the primitive cell was moved by ±0.03 Å along each axis, together with each atom within 6.60 Å of it, in a supercell of 120 atoms. That took 86,616 supercells. From the force F on a third atom, Φ = −[F(+,+) − F(+,−) − F(−,+) + F(−,−)]/(4h²), where h is the step. The constants were kept for the 47,724 ordered sets of three atoms, the first in the primitive cell, that all lie within that range of one another. They should not depend on the order of the three, and averaging over the orders changed them by 1.15%. They should also sum to zero over any one atom, since moving the whole crystal costs nothing. The cut-off breaks that rule slightly, and restoring it changed them by 1.47%.

### Widths

A mode decays into two others, or merges with one, at a rate given by the golden rule, and its width is that rate over 2π. The sum runs over a mesh of 60 wave vectors, of which 31 are distinct, with tetrahedra for the conservation of energy. Natural isotopes add a width that doesn't depend on temperature. Widths here are full widths in THz, and a lifetime is τ = 1/(2π × width). These are the optical modes at Γ. The rule fails for a mode that is wider than its frequency, and overstates the isotopes' width in a flat branch. No separate long-range electric term is added to the phonons, so the splitting of longitudinal from transverse optical modes is missing at Γ and rough near it.

| Mode | THz | Width at 100 K | 300 K | 600 K | From isotopes | Lifetime at 300 K (ps) |
| --- | --- | --- | --- | --- | --- | --- |
| 4 | 0.61 | 0.0149 | 0.0474 | 0.0953 | 0.0000 | 3.36 |
| 5 | 0.62 | 0.0139 | 0.0443 | 0.0890 | 0.0000 | 3.60 |
| 6 | 0.84 | 0.0156 | 0.0499 | 0.1004 | 0.0000 | 3.19 |
| 7 | 0.85 | 0.0163 | 0.0521 | 0.1049 | 0.0000 | 3.05 |
| 8 | 0.91 | 0.0169 | 0.0542 | 0.1092 | 0.0000 | 2.93 |
| 9 | 0.92 | 0.0237 | 0.0752 | 0.1513 | 0.0001 | 2.11 |
| 10 | 0.92 | 0.0193 | 0.0618 | 0.1243 | 0.0001 | 2.57 |
| 11 | 0.95 | 0.0188 | 0.0605 | 0.1220 | 0.0000 | 2.63 |
| 12 | 1.01 | 0.0230 | 0.0735 | 0.1479 | 0.0000 | 2.16 |
| 13 | 1.02 | 0.0135 | 0.0437 | 0.0882 | 0.0000 | 3.64 |
| 14 | 1.03 | 0.0145 | 0.0465 | 0.0936 | 0.0000 | 3.42 |
| 15 | 1.05 | 0.0238 | 0.0759 | 0.1526 | 0.0000 | 2.10 |
| 16 | 1.11 | 0.0132 | 0.0427 | 0.0860 | 0.0001 | 3.73 |
| 17 | 1.12 | 0.0140 | 0.0452 | 0.0910 | 0.0001 | 3.52 |
| 18 | 1.13 | 0.0174 | 0.0554 | 0.1114 | 0.0001 | 2.87 |
| 19 | 1.17 | 0.0124 | 0.0406 | 0.0820 | 0.0002 | 3.90 |
| 20 | 1.20 | 0.0208 | 0.0663 | 0.1335 | 0.0001 | 2.39 |
| 21 | 1.20 | 0.0203 | 0.0649 | 0.1306 | 0.0002 | 2.45 |
| 22 | 1.27 | 0.0134 | 0.0444 | 0.0898 | 0.0001 | 3.58 |
| 23 | 1.29 | 0.0120 | 0.0395 | 0.0799 | 0.0003 | 4.00 |
| 24 | 1.30 | 0.0127 | 0.0419 | 0.0848 | 0.0002 | 3.78 |
| 25 | 1.30 | 0.0123 | 0.0404 | 0.0816 | 0.0002 | 3.92 |
| 26 | 1.33 | 0.0228 | 0.0728 | 0.1465 | 0.0002 | 2.18 |
| 27 | 1.34 | 0.0246 | 0.0785 | 0.1579 | 0.0001 | 2.02 |
| 28 | 1.36 | 0.0153 | 0.0526 | 0.1069 | 0.0002 | 3.01 |
| 29 | 1.42 | 0.0217 | 0.0700 | 0.1412 | 0.0003 | 2.26 |
| 30 | 1.43 | 0.0217 | 0.0697 | 0.1404 | 0.0003 | 2.27 |
| 31 | 1.43 | 0.0227 | 0.0735 | 0.1482 | 0.0002 | 2.16 |
| 32 | 1.49 | 0.0134 | 0.0437 | 0.0883 | 0.0003 | 3.61 |
| 33 | 1.49 | 0.0193 | 0.0618 | 0.1243 | 0.0002 | 2.57 |
| 34 | 1.49 | 0.0182 | 0.0586 | 0.1180 | 0.0003 | 2.71 |
| 35 | 1.50 | 0.0171 | 0.0559 | 0.1129 | 0.0002 | 2.83 |
| 36 | 1.54 | 0.0186 | 0.0603 | 0.1215 | 0.0004 | 2.62 |
| 37 | 1.55 | 0.0165 | 0.0537 | 0.1083 | 0.0004 | 2.94 |
| 38 | 1.58 | 0.0146 | 0.0473 | 0.0953 | 0.0003 | 3.34 |
| 39 | 1.58 | 0.0159 | 0.0515 | 0.1038 | 0.0002 | 3.08 |
| 40 | 1.58 | 0.0160 | 0.0519 | 0.1047 | 0.0002 | 3.05 |
| 41 | 1.65 | 0.0217 | 0.0686 | 0.1380 | 0.0003 | 2.31 |
| 42 | 1.66 | 0.0249 | 0.0787 | 0.1583 | 0.0004 | 2.01 |
| 43 | 1.67 | 0.0240 | 0.0762 | 0.1533 | 0.0005 | 2.08 |
| 44 | 1.70 | 0.0227 | 0.0729 | 0.1467 | 0.0004 | 2.17 |
| 45 | 1.70 | 0.0230 | 0.0741 | 0.1493 | 0.0004 | 2.14 |
| 46 | 1.75 | 0.0295 | 0.0965 | 0.1948 | 0.0003 | 1.64 |
| 47 | 1.76 | 0.0221 | 0.0713 | 0.1437 | 0.0004 | 2.22 |
| 48 | 1.76 | 0.0206 | 0.0665 | 0.1341 | 0.0003 | 2.38 |
| 49 | 1.80 | 0.0232 | 0.0749 | 0.1510 | 0.0002 | 2.12 |
| 50 | 1.81 | 0.0229 | 0.0744 | 0.1500 | 0.0003 | 2.13 |
| 51 | 1.85 | 0.0255 | 0.0810 | 0.1630 | 0.0003 | 1.96 |
| 52 | 1.85 | 0.0369 | 0.1152 | 0.2315 | 0.0004 | 1.38 |
| 53 | 1.87 | 0.0243 | 0.0777 | 0.1564 | 0.0003 | 2.04 |
| 54 | 1.91 | 0.0355 | 0.1117 | 0.2244 | 0.0004 | 1.42 |
| 55 | 1.93 | 0.0261 | 0.0830 | 0.1669 | 0.0006 | 1.91 |
| 56 | 1.93 | 0.0360 | 0.1134 | 0.2280 | 0.0005 | 1.40 |
| 57 | 1.97 | 0.0243 | 0.0774 | 0.1559 | 0.0004 | 2.05 |
| 58 | 1.97 | 0.0233 | 0.0747 | 0.1504 | 0.0006 | 2.11 |
| 59 | 1.98 | 0.0244 | 0.0777 | 0.1565 | 0.0005 | 2.04 |
| 60 | 2.04 | 0.0331 | 0.1060 | 0.2135 | 0.0004 | 1.50 |
| 61 | 2.06 | 0.0311 | 0.0995 | 0.2005 | 0.0007 | 1.59 |
| 62 | 2.06 | 0.0313 | 0.1000 | 0.2015 | 0.0008 | 1.58 |
| 63 | 2.12 | 0.0310 | 0.0998 | 0.2011 | 0.0008 | 1.58 |
| 64 | 2.17 | 0.0292 | 0.0931 | 0.1874 | 0.0012 | 1.69 |
| 65 | 2.18 | 0.0300 | 0.0955 | 0.1922 | 0.0008 | 1.65 |
| 66 | 2.18 | 0.0330 | 0.1043 | 0.2097 | 0.0007 | 1.52 |
| 67 | 2.19 | 0.0324 | 0.1044 | 0.2105 | 0.0009 | 1.51 |
| 68 | 2.20 | 0.0309 | 0.0996 | 0.2008 | 0.0004 | 1.59 |
| 69 | 2.32 | 0.0342 | 0.1086 | 0.2185 | 0.0006 | 1.46 |
| 70 | 2.34 | 0.0310 | 0.0969 | 0.1947 | 0.0006 | 1.63 |
| 71 | 2.35 | 0.0310 | 0.0972 | 0.1953 | 0.0006 | 1.63 |
| 72 | 2.39 | 0.0418 | 0.1289 | 0.2586 | 0.0006 | 1.23 |
| 73 | 2.44 | 0.0410 | 0.1279 | 0.2569 | 0.0005 | 1.24 |
| 74 | 2.44 | 0.0388 | 0.1212 | 0.2434 | 0.0006 | 1.31 |
| 75 | 2.48 | 0.0347 | 0.1085 | 0.2179 | 0.0005 | 1.46 |
| 76 | 2.51 | 0.0436 | 0.1352 | 0.2714 | 0.0010 | 1.17 |
| 77 | 2.51 | 0.0471 | 0.1447 | 0.2902 | 0.0011 | 1.09 |
| 78 | 2.53 | 0.0404 | 0.1248 | 0.2505 | 0.0009 | 1.27 |
| 79 | 2.56 | 0.0436 | 0.1347 | 0.2704 | 0.0011 | 1.17 |
| 80 | 2.57 | 0.0420 | 0.1301 | 0.2613 | 0.0012 | 1.21 |
| 81 | 2.59 | 0.0511 | 0.1589 | 0.3190 | 0.0012 | 0.994 |
| 82 | 2.61 | 0.0462 | 0.1449 | 0.2912 | 0.0014 | 1.09 |
| 83 | 2.62 | 0.0429 | 0.1345 | 0.2703 | 0.0012 | 1.17 |
| 84 | 2.66 | 0.0427 | 0.1333 | 0.2677 | 0.0015 | 1.18 |
| 85 | 2.69 | 0.0382 | 0.1185 | 0.2378 | 0.0007 | 1.34 |
| 86 | 2.70 | 0.0373 | 0.1160 | 0.2330 | 0.0016 | 1.35 |
| 87 | 2.72 | 0.0417 | 0.1292 | 0.2593 | 0.0010 | 1.22 |
| 88 | 2.74 | 0.0416 | 0.1295 | 0.2601 | 0.0006 | 1.22 |
| 89 | 2.75 | 0.0400 | 0.1241 | 0.2492 | 0.0019 | 1.26 |
| 90 | 2.81 | 0.0427 | 0.1322 | 0.2653 | 0.0007 | 1.20 |
| 91 | 2.82 | 0.0437 | 0.1347 | 0.2703 | 0.0009 | 1.17 |
| 92 | 2.83 | 0.0443 | 0.1370 | 0.2749 | 0.0007 | 1.16 |
| 93 | 2.86 | 0.0518 | 0.1586 | 0.3180 | 0.0007 | 0.999 |
| 94 | 2.95 | 0.0515 | 0.1590 | 0.3191 | 0.0007 | 0.996 |
| 95 | 2.98 | 0.0487 | 0.1494 | 0.2996 | 0.0024 | 1.05 |
| 96 | 2.99 | 0.0485 | 0.1487 | 0.2981 | 0.0014 | 1.06 |
| 97 | 3.03 | 0.0448 | 0.1358 | 0.2720 | 0.0018 | 1.16 |
| 98 | 3.07 | 0.0433 | 0.1341 | 0.2691 | 0.0019 | 1.17 |
| 99 | 3.08 | 0.0441 | 0.1368 | 0.2747 | 0.0014 | 1.15 |
| 100 | 3.11 | 0.0538 | 0.1628 | 0.3261 | 0.0014 | 0.969 |
| 101 | 3.12 | 0.0530 | 0.1614 | 0.3235 | 0.0013 | 0.978 |
| 102 | 3.12 | 0.0529 | 0.1607 | 0.3218 | 0.0014 | 0.982 |
| 103 | 3.24 | 0.0424 | 0.1308 | 0.2624 | 0.0011 | 1.21 |
| 104 | 3.28 | 0.0515 | 0.1576 | 0.3159 | 0.0014 | 1.00 |
| 105 | 3.29 | 0.0526 | 0.1613 | 0.3234 | 0.0014 | 0.978 |
| 106 | 3.36 | 0.0476 | 0.1456 | 0.2919 | 0.0015 | 1.08 |
| 107 | 3.36 | 0.0511 | 0.1551 | 0.3107 | 0.0012 | 1.02 |
| 108 | 3.38 | 0.0478 | 0.1454 | 0.2914 | 0.0008 | 1.09 |
| 109 | 3.41 | 0.0515 | 0.1559 | 0.3123 | 0.0019 | 1.01 |
| 110 | 3.42 | 0.0497 | 0.1503 | 0.3011 | 0.0019 | 1.05 |
| 111 | 3.43 | 0.0416 | 0.1276 | 0.2558 | 0.0023 | 1.23 |
| 112 | 3.45 | 0.0498 | 0.1503 | 0.3008 | 0.0016 | 1.05 |
| 113 | 3.46 | 0.0528 | 0.1592 | 0.3188 | 0.0021 | 0.986 |
| 114 | 3.49 | 0.0555 | 0.1668 | 0.3338 | 0.0016 | 0.945 |
| 115 | 3.57 | 0.0516 | 0.1567 | 0.3140 | 0.0005 | 1.01 |
| 116 | 3.65 | 0.0566 | 0.1706 | 0.3415 | 0.0027 | 0.919 |
| 117 | 3.65 | 0.0566 | 0.1709 | 0.3421 | 0.0027 | 0.917 |
| 118 | 3.76 | 0.0554 | 0.1660 | 0.3321 | 0.0022 | 0.947 |
| 119 | 3.78 | 0.0537 | 0.1610 | 0.3221 | 0.0017 | 0.978 |
| 120 | 3.80 | 0.0500 | 0.1489 | 0.2978 | 0.0021 | 1.05 |
| 121 | 3.87 | 0.0498 | 0.1479 | 0.2956 | 0.0012 | 1.07 |
| 122 | 3.93 | 0.0494 | 0.1468 | 0.2934 | 0.0018 | 1.07 |
| 123 | 3.95 | 0.0485 | 0.1442 | 0.2883 | 0.0022 | 1.09 |
| 124 | 3.96 | 0.0516 | 0.1530 | 0.3058 | 0.0031 | 1.02 |
| 125 | 3.99 | 0.0482 | 0.1430 | 0.2858 | 0.0019 | 1.10 |
| 126 | 4.01 | 0.0503 | 0.1484 | 0.2964 | 0.0011 | 1.07 |
| 127 | 4.02 | 0.0479 | 0.1420 | 0.2837 | 0.0007 | 1.12 |
| 128 | 4.02 | 0.0510 | 0.1506 | 0.3009 | 0.0008 | 1.05 |
| 129 | 4.09 | 0.0499 | 0.1458 | 0.2910 | 0.0025 | 1.07 |
| 130 | 4.10 | 0.0485 | 0.1416 | 0.2826 | 0.0022 | 1.11 |
| 131 | 4.18 | 0.0602 | 0.1747 | 0.3482 | 0.0014 | 0.904 |
| 132 | 4.23 | 0.0581 | 0.1685 | 0.3359 | 0.0013 | 0.937 |
| 133 | 4.25 | 0.0579 | 0.1679 | 0.3349 | 0.0021 | 0.936 |
| 134 | 4.26 | 0.0610 | 0.1759 | 0.3504 | 0.0018 | 0.896 |
| 135 | 4.27 | 0.0528 | 0.1536 | 0.3063 | 0.0021 | 1.02 |
| 136 | 4.32 | 0.0559 | 0.1636 | 0.3265 | 0.0029 | 0.956 |
| 137 | 4.34 | 0.0555 | 0.1628 | 0.3250 | 0.0015 | 0.969 |
| 138 | 4.35 | 0.0556 | 0.1626 | 0.3246 | 0.0016 | 0.969 |
| 139 | 4.41 | 0.0693 | 0.2112 | 0.4235 | 0.0061 | 0.732 |
| 140 | 4.42 | 0.0627 | 0.1869 | 0.3738 | 0.0063 | 0.824 |
| 141 | 4.43 | 0.0640 | 0.1905 | 0.3811 | 0.0066 | 0.807 |
| 142 | 4.54 | 0.0644 | 0.1907 | 0.3813 | 0.0024 | 0.824 |
| 143 | 4.55 | 0.0646 | 0.1929 | 0.3858 | 0.0020 | 0.817 |
| 144 | 4.56 | 0.0617 | 0.1812 | 0.3619 | 0.0019 | 0.869 |
| 145 | 4.62 | 0.0581 | 0.1689 | 0.3369 | 0.0012 | 0.936 |
| 146 | 4.63 | 0.0570 | 0.1649 | 0.3289 | 0.0018 | 0.955 |
| 147 | 4.67 | 0.0718 | 0.2102 | 0.4195 | 0.0038 | 0.744 |
| 148 | 4.71 | 0.0492 | 0.1401 | 0.2788 | 0.0005 | 1.13 |
| 149 | 4.77 | 0.0660 | 0.1921 | 0.3833 | 0.0026 | 0.817 |
| 150 | 4.77 | 0.0645 | 0.1874 | 0.3738 | 0.0025 | 0.838 |
| 151 | 4.79 | 0.0643 | 0.1817 | 0.3612 | 0.0020 | 0.867 |
| 152 | 4.85 | 0.0643 | 0.1806 | 0.3588 | 0.0031 | 0.866 |
| 153 | 4.88 | 0.0636 | 0.1839 | 0.3666 | 0.0052 | 0.842 |
| 154 | 4.90 | 0.0618 | 0.1773 | 0.3533 | 0.0039 | 0.878 |
| 155 | 4.94 | 0.0565 | 0.1585 | 0.3149 | 0.0026 | 0.988 |
| 156 | 4.97 | 0.0561 | 0.1572 | 0.3123 | 0.0035 | 0.990 |
| 157 | 4.98 | 0.0565 | 0.1591 | 0.3162 | 0.0045 | 0.973 |
| 158 | 5.02 | 0.0897 | 0.2846 | 0.5730 | 0.0076 | 0.545 |
| 159 | 5.14 | 0.0631 | 0.1788 | 0.3558 | 0.0018 | 0.881 |
| 160 | 5.15 | 0.0647 | 0.1841 | 0.3664 | 0.0013 | 0.858 |
| 161 | 5.27 | 0.0708 | 0.2029 | 0.4042 | 0.0020 | 0.777 |
| 162 | 5.29 | 0.0658 | 0.1898 | 0.3783 | 0.0023 | 0.828 |
| 163 | 5.41 | 0.0638 | 0.1809 | 0.3598 | 0.0243 | 0.776 |
| 164 | 5.43 | 0.0645 | 0.1833 | 0.3649 | 0.0173 | 0.793 |
| 165 | 5.47 | 0.0626 | 0.1769 | 0.3518 | 0.0078 | 0.862 |
| 166 | 5.69 | 0.0578 | 0.1652 | 0.3290 | 0.0091 | 0.913 |
| 167 | 5.69 | 0.0585 | 0.1678 | 0.3342 | 0.0123 | 0.884 |
| 168 | 5.70 | 0.0602 | 0.1732 | 0.3451 | 0.0205 | 0.822 |
| 169 | 6.15 | 0.1274 | 0.3737 | 0.7463 | 0.0830 | 0.348 |
| 170 | 6.17 | 0.1279 | 0.3720 | 0.7422 | 0.0321 | 0.394 |
| 171 | 6.22 | 0.1485 | 0.4381 | 0.8755 | 0.0598 | 0.320 |
| 172 | 6.60 | 0.0946 | 0.2582 | 0.5114 | 0.0398 | 0.534 |
| 173 | 6.64 | 0.0834 | 0.2257 | 0.4466 | 0.0680 | 0.542 |
| 174 | 6.66 | 0.0943 | 0.2531 | 0.5004 | 0.0745 | 0.486 |
| 175 | 7.00 | 0.0800 | 0.2094 | 0.4127 | 0.0000 | 0.760 |
| 176 | 7.15 | 0.0831 | 0.2182 | 0.4302 | 0.1435 | 0.440 |
| 177 | 7.16 | 0.0749 | 0.1967 | 0.3877 | 0.2497 | 0.357 |
| 178 | 7.49 | 0.1392 | 0.3668 | 0.7233 | 0.0000 | 0.434 |
| 179 | 7.55 | 0.1179 | 0.3094 | 0.6098 | 0.1415 | 0.353 |
| 180 | 7.55 | 0.1156 | 0.3034 | 0.5980 | 0.0907 | 0.404 |

Over the whole mesh at 300 K, with the branches numbered by frequency and the means weighted by heat capacity:

| Branch | Mean THz | Heat capacity (kJ/(m³ K)) | Mean speed (km/s) | Mean width (THz) | Particle conductivity (mW/(m K)) |
| --- | --- | --- | --- | --- | --- |
| 1 | 0.49 | 7.6 | 1.093 | 0.0262 | 48.4 |
| 2 | 0.55 | 7.6 | 0.984 | 0.0357 | 37.7 |
| 3 | 0.62 | 7.6 | 0.603 | 0.0507 | 9.0 |
| 4 | 0.69 | 7.7 | 0.810 | 0.0443 | 13.4 |
| 5 | 0.74 | 7.7 | 0.777 | 0.0404 | 13.5 |
| 6 | 0.81 | 7.7 | 0.538 | 0.0472 | 10.0 |
| 7 | 0.85 | 7.7 | 0.505 | 0.0505 | 2.8 |
| 8 | 0.89 | 7.7 | 0.351 | 0.0454 | 2.5 |
| 9 | 0.91 | 7.7 | 0.318 | 0.0512 | 1.1 |
| 10 | 0.94 | 7.7 | 0.365 | 0.0497 | 1.5 |
| 11 | 0.98 | 7.7 | 0.304 | 0.0493 | 1.1 |
| 12 | 1.00 | 7.7 | 0.360 | 0.0496 | 1.6 |
| 13 | 1.03 | 7.7 | 0.293 | 0.0509 | 0.9 |
| 14 | 1.06 | 7.7 | 0.281 | 0.0468 | 0.9 |
| 15 | 1.09 | 7.7 | 0.262 | 0.0467 | 0.7 |
| 16 | 1.11 | 7.7 | 0.313 | 0.0491 | 1.5 |
| 17 | 1.13 | 7.7 | 0.285 | 0.0479 | 0.9 |
| 18 | 1.16 | 7.7 | 0.256 | 0.0506 | 0.8 |
| 19 | 1.18 | 7.7 | 0.261 | 0.0504 | 0.8 |
| 20 | 1.20 | 7.7 | 0.257 | 0.0492 | 0.7 |
| 21 | 1.22 | 7.7 | 0.276 | 0.0523 | 0.8 |
| 22 | 1.24 | 7.7 | 0.233 | 0.0501 | 0.5 |
| 23 | 1.27 | 7.7 | 0.214 | 0.0545 | 0.4 |
| 24 | 1.29 | 7.7 | 0.278 | 0.0569 | 0.7 |
| 25 | 1.31 | 7.7 | 0.291 | 0.0567 | 0.7 |
| 26 | 1.33 | 7.7 | 0.221 | 0.0586 | 0.4 |
| 27 | 1.36 | 7.7 | 0.260 | 0.0624 | 0.5 |
| 28 | 1.39 | 7.7 | 0.302 | 0.0597 | 0.8 |
| 29 | 1.41 | 7.7 | 0.187 | 0.0620 | 0.3 |
| 30 | 1.42 | 7.7 | 0.179 | 0.0638 | 0.3 |
| 31 | 1.44 | 7.7 | 0.215 | 0.0601 | 0.4 |
| 32 | 1.46 | 7.7 | 0.217 | 0.0597 | 0.4 |
| 33 | 1.48 | 7.7 | 0.200 | 0.0622 | 0.3 |
| 34 | 1.50 | 7.7 | 0.167 | 0.0656 | 0.2 |
| 35 | 1.52 | 7.7 | 0.172 | 0.0643 | 0.3 |
| 36 | 1.54 | 7.7 | 0.210 | 0.0655 | 0.4 |
| 37 | 1.55 | 7.7 | 0.184 | 0.0617 | 0.3 |
| 38 | 1.57 | 7.7 | 0.202 | 0.0641 | 0.3 |
| 39 | 1.60 | 7.7 | 0.174 | 0.0669 | 0.2 |
| 40 | 1.61 | 7.7 | 0.178 | 0.0675 | 0.2 |
| 41 | 1.63 | 7.7 | 0.153 | 0.0665 | 0.2 |
| 42 | 1.65 | 7.7 | 0.205 | 0.0684 | 0.3 |
| 43 | 1.67 | 7.7 | 0.182 | 0.0727 | 0.2 |
| 44 | 1.68 | 7.7 | 0.171 | 0.0698 | 0.2 |
| 45 | 1.70 | 7.7 | 0.182 | 0.0734 | 0.2 |
| 46 | 1.73 | 7.7 | 0.201 | 0.0791 | 0.2 |
| 47 | 1.75 | 7.7 | 0.181 | 0.0773 | 0.2 |
| 48 | 1.76 | 7.7 | 0.184 | 0.0785 | 0.2 |
| 49 | 1.80 | 7.7 | 0.177 | 0.0847 | 0.2 |
| 50 | 1.83 | 7.7 | 0.190 | 0.0851 | 0.2 |
| 51 | 1.86 | 7.7 | 0.176 | 0.0960 | 0.2 |
| 52 | 1.88 | 7.7 | 0.194 | 0.0969 | 0.2 |
| 53 | 1.90 | 7.7 | 0.202 | 0.0965 | 0.2 |
| 54 | 1.93 | 7.6 | 0.183 | 0.1025 | 0.2 |
| 55 | 1.95 | 7.6 | 0.160 | 0.0917 | 0.1 |
| 56 | 1.96 | 7.6 | 0.198 | 0.0916 | 0.2 |
| 57 | 1.99 | 7.6 | 0.214 | 0.0903 | 0.3 |
| 58 | 2.01 | 7.6 | 0.212 | 0.0909 | 0.2 |
| 59 | 2.03 | 7.6 | 0.206 | 0.0891 | 0.2 |
| 60 | 2.06 | 7.6 | 0.144 | 0.0925 | 0.1 |
| 61 | 2.07 | 7.6 | 0.174 | 0.0958 | 0.2 |
| 62 | 2.10 | 7.6 | 0.179 | 0.0992 | 0.2 |
| 63 | 2.13 | 7.6 | 0.209 | 0.0978 | 0.2 |
| 64 | 2.15 | 7.6 | 0.174 | 0.0981 | 0.2 |
| 65 | 2.17 | 7.6 | 0.219 | 0.1014 | 0.2 |
| 66 | 2.19 | 7.6 | 0.175 | 0.1003 | 0.2 |
| 67 | 2.22 | 7.6 | 0.209 | 0.0972 | 0.2 |
| 68 | 2.25 | 7.6 | 0.282 | 0.1017 | 0.4 |
| 69 | 2.30 | 7.6 | 0.202 | 0.1028 | 0.2 |
| 70 | 2.32 | 7.6 | 0.194 | 0.1028 | 0.2 |
| 71 | 2.34 | 7.6 | 0.204 | 0.1086 | 0.2 |
| 72 | 2.36 | 7.6 | 0.212 | 0.1131 | 0.2 |
| 73 | 2.39 | 7.6 | 0.219 | 0.1174 | 0.2 |
| 74 | 2.42 | 7.6 | 0.265 | 0.1219 | 0.3 |
| 75 | 2.46 | 7.6 | 0.268 | 0.1192 | 0.3 |
| 76 | 2.48 | 7.6 | 0.204 | 0.1247 | 0.2 |
| 77 | 2.50 | 7.6 | 0.238 | 0.1282 | 0.3 |
| 78 | 2.53 | 7.6 | 0.190 | 0.1350 | 0.1 |
| 79 | 2.54 | 7.6 | 0.169 | 0.1386 | 0.1 |
| 80 | 2.57 | 7.6 | 0.146 | 0.1360 | 0.1 |
| 81 | 2.59 | 7.6 | 0.166 | 0.1348 | 0.1 |
| 82 | 2.61 | 7.6 | 0.159 | 0.1354 | 0.1 |
| 83 | 2.63 | 7.6 | 0.180 | 0.1365 | 0.1 |
| 84 | 2.66 | 7.6 | 0.172 | 0.1357 | 0.1 |
| 85 | 2.68 | 7.6 | 0.165 | 0.1310 | 0.1 |
| 86 | 2.70 | 7.6 | 0.169 | 0.1334 | 0.1 |
| 87 | 2.73 | 7.6 | 0.170 | 0.1335 | 0.1 |
| 88 | 2.76 | 7.6 | 0.142 | 0.1382 | 0.1 |
| 89 | 2.78 | 7.6 | 0.154 | 0.1370 | 0.1 |
| 90 | 2.80 | 7.6 | 0.215 | 0.1415 | 0.2 |
| 91 | 2.83 | 7.6 | 0.206 | 0.1443 | 0.1 |
| 92 | 2.87 | 7.6 | 0.205 | 0.1432 | 0.2 |
| 93 | 2.90 | 7.6 | 0.220 | 0.1456 | 0.2 |
| 94 | 2.94 | 7.6 | 0.236 | 0.1510 | 0.2 |
| 95 | 2.97 | 7.6 | 0.191 | 0.1525 | 0.1 |
| 96 | 2.99 | 7.6 | 0.204 | 0.1517 | 0.1 |
| 97 | 3.03 | 7.6 | 0.152 | 0.1550 | 0.1 |
| 98 | 3.06 | 7.6 | 0.155 | 0.1528 | 0.1 |
| 99 | 3.08 | 7.6 | 0.167 | 0.1530 | 0.1 |
| 100 | 3.11 | 7.6 | 0.153 | 0.1497 | 0.1 |
| 101 | 3.13 | 7.6 | 0.144 | 0.1592 | 0.1 |
| 102 | 3.15 | 7.5 | 0.172 | 0.1617 | 0.1 |
| 103 | 3.23 | 7.5 | 0.289 | 0.1587 | 0.3 |
| 104 | 3.26 | 7.5 | 0.233 | 0.1574 | 0.2 |
| 105 | 3.29 | 7.5 | 0.195 | 0.1545 | 0.1 |
| 106 | 3.32 | 7.5 | 0.202 | 0.1537 | 0.1 |
| 107 | 3.34 | 7.5 | 0.177 | 0.1504 | 0.1 |
| 108 | 3.36 | 7.5 | 0.174 | 0.1528 | 0.1 |
| 109 | 3.39 | 7.5 | 0.189 | 0.1518 | 0.1 |
| 110 | 3.41 | 7.5 | 0.181 | 0.1531 | 0.1 |
| 111 | 3.44 | 7.5 | 0.149 | 0.1521 | 0.1 |
| 112 | 3.47 | 7.5 | 0.194 | 0.1519 | 0.1 |
| 113 | 3.50 | 7.5 | 0.197 | 0.1513 | 0.1 |
| 114 | 3.52 | 7.5 | 0.283 | 0.1525 | 0.3 |
| 115 | 3.59 | 7.5 | 0.168 | 0.1652 | 0.1 |
| 116 | 3.63 | 7.5 | 0.163 | 0.1637 | 0.1 |
| 117 | 3.65 | 7.5 | 0.184 | 0.1637 | 0.1 |
| 118 | 3.71 | 7.5 | 0.308 | 0.1683 | 0.3 |
| 119 | 3.76 | 7.5 | 0.286 | 0.1667 | 0.2 |
| 120 | 3.79 | 7.5 | 0.236 | 0.1661 | 0.2 |
| 121 | 3.87 | 7.5 | 0.238 | 0.1559 | 0.2 |
| 122 | 3.90 | 7.5 | 0.243 | 0.1528 | 0.2 |
| 123 | 3.93 | 7.5 | 0.211 | 0.1493 | 0.2 |
| 124 | 3.96 | 7.5 | 0.210 | 0.1468 | 0.1 |
| 125 | 3.98 | 7.5 | 0.238 | 0.1511 | 0.2 |
| 126 | 4.02 | 7.5 | 0.260 | 0.1497 | 0.2 |
| 127 | 4.05 | 7.4 | 0.282 | 0.1515 | 0.3 |
| 128 | 4.08 | 7.4 | 0.208 | 0.1521 | 0.1 |
| 129 | 4.11 | 7.4 | 0.213 | 0.1467 | 0.2 |
| 130 | 4.13 | 7.4 | 0.206 | 0.1501 | 0.1 |
| 131 | 4.17 | 7.4 | 0.306 | 0.1581 | 0.3 |
| 132 | 4.20 | 7.4 | 0.204 | 0.1591 | 0.1 |
| 133 | 4.23 | 7.4 | 0.232 | 0.1564 | 0.2 |
| 134 | 4.26 | 7.4 | 0.280 | 0.1565 | 0.2 |
| 135 | 4.29 | 7.4 | 0.280 | 0.1612 | 0.3 |
| 136 | 4.33 | 7.4 | 0.182 | 0.1604 | 0.1 |
| 137 | 4.36 | 7.4 | 0.176 | 0.1670 | 0.1 |
| 138 | 4.39 | 7.4 | 0.196 | 0.1748 | 0.1 |
| 139 | 4.41 | 7.4 | 0.132 | 0.1821 | 0.0 |
| 140 | 4.43 | 7.4 | 0.180 | 0.1868 | 0.1 |
| 141 | 4.45 | 7.4 | 0.189 | 0.1943 | 0.1 |
| 142 | 4.51 | 7.4 | 0.192 | 0.1951 | 0.1 |
| 143 | 4.53 | 7.4 | 0.202 | 0.1875 | 0.1 |
| 144 | 4.56 | 7.4 | 0.209 | 0.1908 | 0.1 |
| 145 | 4.63 | 7.4 | 0.222 | 0.1753 | 0.1 |
| 146 | 4.66 | 7.4 | 0.169 | 0.1758 | 0.1 |
| 147 | 4.68 | 7.4 | 0.205 | 0.1755 | 0.1 |
| 148 | 4.73 | 7.4 | 0.227 | 0.1848 | 0.1 |
| 149 | 4.76 | 7.3 | 0.232 | 0.1864 | 0.2 |
| 150 | 4.80 | 7.3 | 0.222 | 0.1798 | 0.1 |
| 151 | 4.85 | 7.3 | 0.195 | 0.1804 | 0.1 |
| 152 | 4.87 | 7.3 | 0.174 | 0.1838 | 0.1 |
| 153 | 4.90 | 7.3 | 0.189 | 0.1821 | 0.1 |
| 154 | 4.95 | 7.3 | 0.270 | 0.1829 | 0.2 |
| 155 | 5.00 | 7.3 | 0.260 | 0.1898 | 0.2 |
| 156 | 5.03 | 7.3 | 0.296 | 0.2064 | 0.2 |
| 157 | 5.08 | 7.3 | 0.433 | 0.1979 | 0.5 |
| 158 | 5.11 | 7.3 | 0.403 | 0.2003 | 0.6 |
| 159 | 5.15 | 7.3 | 0.368 | 0.1962 | 0.3 |
| 160 | 5.26 | 7.3 | 0.535 | 0.1958 | 1.0 |
| 161 | 5.31 | 7.3 | 0.370 | 0.1814 | 0.4 |
| 162 | 5.36 | 7.3 | 0.339 | 0.1683 | 0.4 |
| 163 | 5.41 | 7.2 | 0.101 | 0.1864 | 0.0 |
| 164 | 5.44 | 7.2 | 0.150 | 0.1898 | 0.1 |
| 165 | 5.48 | 7.2 | 0.274 | 0.1933 | 0.2 |
| 166 | 5.66 | 7.2 | 0.266 | 0.1786 | 0.2 |
| 167 | 5.71 | 7.2 | 0.375 | 0.1841 | 0.4 |
| 168 | 5.78 | 7.2 | 0.455 | 0.1907 | 0.6 |
| 169 | 6.17 | 7.1 | 0.156 | 0.4524 | 0.0 |
| 170 | 6.21 | 7.1 | 0.226 | 0.4615 | 0.1 |
| 171 | 6.27 | 7.1 | 0.352 | 0.4711 | 0.1 |
| 172 | 6.58 | 7.0 | 0.112 | 0.4523 | 0.0 |
| 173 | 6.65 | 7.0 | 0.285 | 0.2887 | 0.1 |
| 174 | 6.77 | 7.0 | 0.526 | 0.2352 | 0.6 |
| 175 | 7.07 | 6.9 | 0.321 | 0.2779 | 0.2 |
| 176 | 7.12 | 6.9 | 0.175 | 0.3092 | 0.0 |
| 177 | 7.17 | 6.9 | 0.155 | 0.3524 | 0.0 |
| 178 | 7.52 | 6.8 | 0.180 | 0.5017 | 0.0 |
| 179 | 7.57 | 6.8 | 0.256 | 0.4462 | 0.1 |
| 180 | 7.60 | 6.8 | 0.203 | 0.4182 | 0.0 |

The heat capacity comes to 1.35 MJ/(m³ K), and the last column to 0.183 W/(m K). The mean mode moves at 0.24 km/s and has a width of 0.14 THz, against a mean spacing between branches of 7.67/180 = 0.043 THz. Weighted by the particle conductivity, the median speed is 1.32 km/s, the median lifetime 8.9 ps and the median mean free path 13 nm.

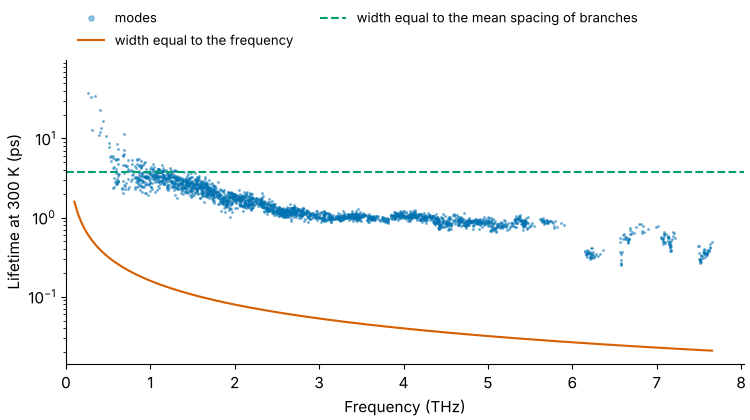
The lifetimes at 300 K of 2,500 modes of F1, picked at random from the mesh's distinct wave vectors. Modes below the dashed line overlap their neighbours, as do some above it where branches crowd. Below the solid line a mode would hardly oscillate, and none of those drawn lies there.

### The conductivity

Conductivities are in W/(m K). x, y and z are the Cartesian axes in which the conventional cell's unit vectors are a = (1.000, −0.002, 0.000), b = (0.003, 1.000, −0.002), c = (0.213, 0.375, 0.902).

| T (K) | xx | yy | zz | yz | xz | xy | Mean as particles | Mean between branches | Mean in total | Width ÷ frequency, capped at 100%, mean by heat capacity |
| --- | --- | --- | --- | --- | --- | --- | --- | --- | --- | --- |
| 50 | 1.130 | 1.287 | 1.523 | −0.121 | −0.251 | 0.045 | 1.234 | 0.079 | 1.313 | 0.7% |
| 100 | 0.594 | 0.688 | 0.783 | −0.047 | −0.110 | 0.020 | 0.561 | 0.127 | 0.688 | 1.5% |
| 150 | 0.449 | 0.526 | 0.582 | −0.027 | −0.074 | 0.013 | 0.369 | 0.150 | 0.519 | 2.2% |
| 200 | 0.381 | 0.450 | 0.488 | −0.017 | −0.057 | 0.010 | 0.275 | 0.164 | 0.440 | 2.9% |
| 300 | 0.316 | 0.379 | 0.398 | −0.008 | −0.042 | 0.006 | 0.183 | 0.181 | 0.364 | 4.4% |
| 400 | 0.286 | 0.346 | 0.355 | −0.004 | −0.034 | 0.005 | 0.137 | 0.192 | 0.329 | 5.9% |
| 500 | 0.270 | 0.326 | 0.330 | −0.002 | −0.030 | 0.004 | 0.110 | 0.199 | 0.309 | 7.4% |
| 600 | 0.259 | 0.314 | 0.315 | −0.001 | −0.027 | 0.003 | 0.092 | 0.204 | 0.296 | 8.9% |
| 750 | 0.249 | 0.301 | 0.300 | 0.000 | −0.024 | 0.003 | 0.073 | 0.210 | 0.283 | 11.1% |
| 900 | 0.244 | 0.293 | 0.290 | 0.001 | −0.022 | 0.002 | 0.061 | 0.214 | 0.275 | 13.3% |

At 300 K the principal values are 0.299, 0.377 and 0.418, and the terms between branches give 50% of the mean. From 300 to 600 K the mean goes as T to the power −0.30, where particles with a classical heat capacity would give −1. The value at 50 K hangs on few modes, and is the least sure.

With the heat capacity C, the mean conductivity gives the diffusivity κ/C, which sets how fast a change of temperature spreads, and the effusivity √(κC), which sets how much heat a surface takes up.

| T (K) | κ (W/(m K)) | C (MJ/(m³ K)) | Diffusivity (mm²/s) | Effusivity (W √s/(m² K)) |
| --- | --- | --- | --- | --- |
| 100 | 0.688 | 1.13 | 0.611 | 880 |
| 300 | 0.364 | 1.35 | 0.270 | 700 |
| 600 | 0.296 | 1.38 | 0.215 | 640 |

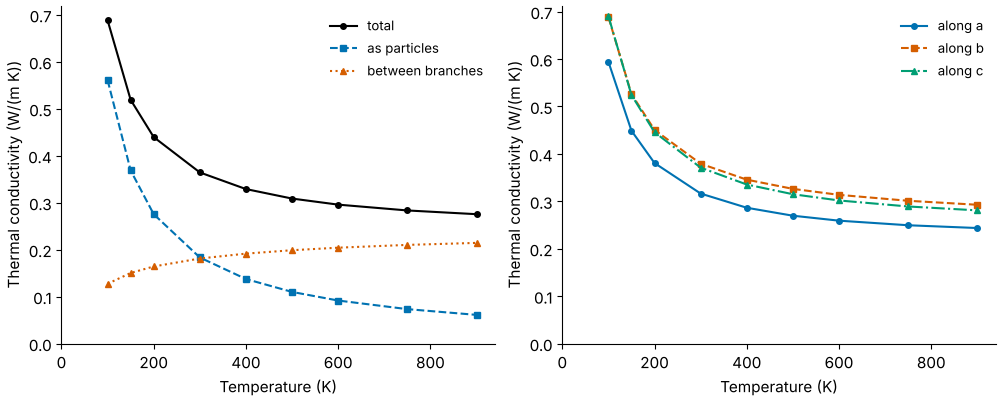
The lattice's thermal conductivity of F1, from the first run (on a mesh, with Lorentzian lines), as the mean over directions with its two parts (left), and in total along the conventional cell's axes (right).

### Which phonons carry it

| Frequency (THz) | Particle conductivity at 300 K (mW/(m K)) |
| --- | --- |
| 0.00 to 0.38 | 40.3 |
| 0.38 to 0.77 | 87.0 |
| 0.77 to 1.15 | 20.1 |
| 1.15 to 1.53 | 9.5 |
| 1.53 to 1.92 | 4.2 |
| 1.92 to 2.30 | 3.3 |
| 2.30 to 2.68 | 2.8 |
| 2.68 to 3.06 | 1.6 |
| 3.06 to 3.45 | 1.5 |
| 3.45 to 3.83 | 1.5 |
| 3.83 to 4.21 | 2.3 |
| 4.21 to 4.60 | 1.5 |
| 4.60 to 4.98 | 1.3 |
| 4.98 to 5.36 | 3.5 |
| 5.36 to 5.75 | 1.0 |
| 5.75 to 6.13 | 0.6 |
| 6.13 to 6.51 | 0.2 |
| 6.51 to 6.89 | 0.7 |
| 6.89 to 7.28 | 0.3 |
| 7.28 to 7.66 | 0.1 |

| Mean free path up to (nm) | Share of the particle conductivity |
| --- | --- |
| 0.12 | 0.3% |
| 0.24 | 2.5% |
| 0.48 | 9.5% |
| 0.96 | 17.0% |
| 1.9 | 24.9% |
| 3.9 | 31.0% |
| 7.7 | 41.1% |
| 15 | 53.4% |
| 31 | 77.9% |
| 62 | 91.4% |

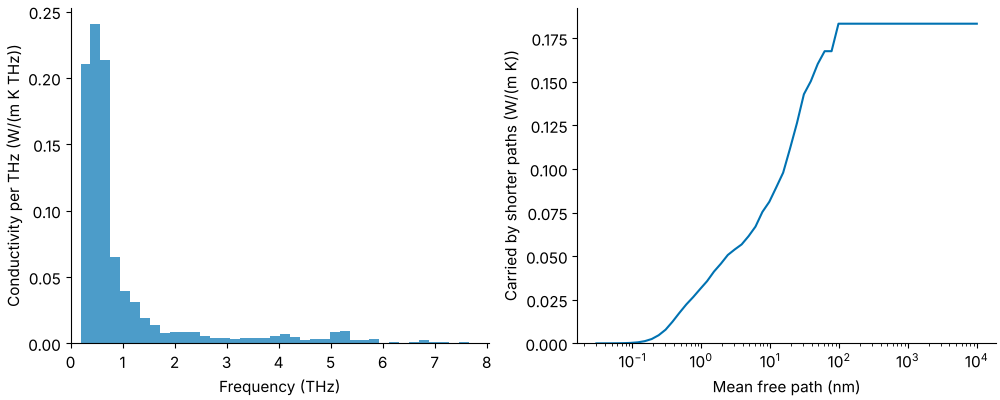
Which phonons of F1 carry the particle part of the conductivity at 300 K, by frequency (left) and accumulated over mean free path (right). Half of it comes from under 0.6 THz, and half from paths shorter than 13 nm.

Walls a distance L apart add a rate of about v/L to each mode. This is the mean conductivity with them, taking the terms between branches as unchanged, beside that of an isotopically pure crystal.

| T (K) | Large crystal | L = 10 nm | L = 30 nm | L = 100 nm | L = 1,000 nm | No isotopes |
| --- | --- | --- | --- | --- | --- | --- |
| 100 | 0.688 | 0.308 | 0.401 | 0.514 | 0.655 | 0.692 |
| 300 | 0.364 | 0.276 | 0.308 | 0.338 | 0.361 | 0.365 |
| 600 | 0.296 | 0.262 | 0.277 | 0.288 | 0.295 | 0.296 |

### Convergence

At 300 K, as means over directions in W/(m K):

| Run | Wave vectors | Range of the constants (Å) | As particles | Between branches | Total |
| --- | --- | --- | --- | --- | --- |
| Main | 60 | 6.60 | 0.183 | 0.181 | 0.364 |
| Coarser mesh | 36 | 6.60 | 0.170 | 0.185 | 0.355 |
| Coarser mesh and shorter range | 36 | 5.41 | 0.198 | 0.184 | 0.382 |

The runs' differences give an error bar on the mean at 300 K. Where the finer mesh gives more, what a mesh misses is taken to go as its spacing.

| Source | Arithmetic | Change (W/(m K)) |
| --- | --- | --- |
| Mesh, carried on to an endless one | (0.364 − 0.355)/(∛(60/36) − 1) | 0.048 |
| Range of the constants | 0.382 − 0.355 | 0.027 |

The root of the sum of their squares is 0.055 W/(m K).

A finite mesh misses the longest sound waves, and relaxation times treat collisions that keep the crystal momentum as if they resisted the flow. Both tend to make the value too low, and leaving out four-phonon scattering and defects makes it too high.

## The polymorph's values

At 300 K the mean is 0.36 ± 0.06 W/(m K). That bar is the mean's alone, and covers the mesh and the range of the third-order constants, but those constants weren't tested against DFT for F1. It doesn't cover the harmonic supercell's size, four-phonon scattering, the shift of frequencies with temperature or defects, which may matter more.

At 300 K F1 conducts 0.316, 0.379 and 0.371 W/(m K) along its conventional axes a, b and c. Half of its particle part comes from mean free paths under 13 nm, and grains of 30 nm would bring the mean down to 0.308 W/(m K).

The cell of F1 nearly repeats one of 20 atoms. In such a cell this method tends to give too low a conductivity and too high a share from coherence, which the bar doesn't cover. The potential has no spins, so magnetic order, its heat capacity and its coupling to the lattice are left out. In F1 44% of the rms force at 600 K isn't harmonic, so its values at that temperature and above are rough. For Zn in F1 40% of the rms force isn't harmonic at 300 K, so that element's motion is rough from there. No separate long-range electric term is added to the phonons, so the splitting of longitudinal from transverse optical modes is missing at Γ and rough near it. The values are for a perfect crystal, and assume that the phase survives at each temperature.


